# Growing a film: the amorphous limit and substrates: MgHg2B12O21, polymorph F1

The nominal charges in MgHg2B12O21 are Mg +2, Hg +2, B +3 and O -2.

Five copies of S1, of 108 atoms each, were melted in the learned potential at 3200 K, which is superheated and no melting point, and held there for 8 ps. Each liquid was relaxed as it stood, and also cooled from 2400 to 640 K at 55 K/ps and then relaxed.

To melt it, the crystal was expanded and heated in steps. The slowest element's mean square displacement in each step, as the median of the five, and then in each held liquid over its second half:
```
1200 K  0.45 Å²
1600 K  0.47 Å²
2000 K  0.99 Å²
2500 K  3.13 Å²
3200 K  7.76 Å²
in the liquids: 12.6 7.8 18.9 8.2 11.4 Å²
```

Energies in meV/atom at 0 K. Strongest Bragg peak (S1 has 0.24; above 0.5 not counted as a glass, a test that a recrystallised sample would pass here). Share of the nominal anions bonded to another one.
```
melt  quench   E - E(S1)  V/V(S1)  Bragg peak  paired anions
   1  at once     +139.2     1.20        0.12           0.00
   2  at once     +120.2     1.19        0.11           0.00
   3  at once     +113.5     1.15        0.18           0.00
   4  at once     +156.9     1.20        0.14           0.00
   5  at once     +101.7     1.16        0.10           0.00
   1  cooled       +58.4     1.13        0.18           0.00
   2  cooled       +74.1     1.29        0.13           0.00
   3  cooled       +69.2     1.25        0.17           0.00
   4  cooled       +80.7     1.32        0.11           0.00
   5  cooled       +78.2     1.21        0.13           0.00
at once: 5 glasses, lowest +101.7, mean +126.3, standard deviation 21.8
cooled: 5 glasses, lowest +58.4, mean +72.1, standard deviation 8.8
```

The samples are small and were cooled in picoseconds, so a real amorphous film would lie lower, and the limit is an upper bound. The standard deviation is between melts, and leaves out the error of the potential. Only lattices were compared, with nothing calculated of the interface or of reactions at it. Matches in large cells often arise by chance.

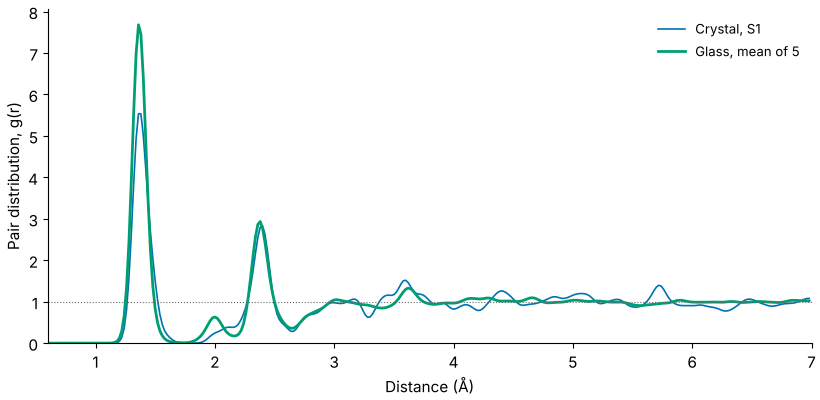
The pair distribution of all atoms in S1 and in the cooled glasses, broadened by 0.05 Å.

Each close polymorph's matches follow. Planes are indexed in the conventional cell on the first line, and a positive strain stretches the film.

```
F1: P1, a b c 5.728 8.192 9.130, angles 114.7 94.4 98.4, from DFT, at this ordering's positions with shared sites taken as one
substrate  face        film plane  cells, film:substrate  area (Å²)  film's strains (%)
InP        (0 0 1)     (1 0 0)                       1:4       69.3  +2.84 -0.83
Cu         (1 1 1)     (0 1 0)                      2:19      104.3  +0.97 -0.95
LiF        (0 0 1)     (0 1 0)                      2:13      102.8  +1.21 -2.60
Al2O3      (1 1 -2 0)  (0 1 0)                       2:3      106.6  +2.99 -0.73
substrates that match: 4 of 29
```

```
F2: R32, a b c 7.600 7.600 20.172, angles 90.0 90.0 120.0, from DFT, at this ordering's positions with shared sites taken as one
substrate  face        film plane  cells, film:substrate  area (Å²)  film's strains (%)
Cu         (1 1 1)     (0 0 1)                       1:9       49.4  -0.62 -0.62
BaF2       (1 1 1)     (0 0 1)                       1:3       49.4  -0.64 -0.64
CaF2       (1 1 1)     (0 0 1)                       1:4       50.7  +0.72 +0.72
Au         (1 1 1)     (0 0 1)                       1:7       51.0  +1.00 +1.00
Si         (1 1 1)     (0 0 1)                       1:4       51.2  +1.12 +1.12
GaP        (1 1 1)     (0 0 1)                       1:4       51.2  +1.21 +1.21
substrates that match: 8 of 29, the first 6 shown
```

```
F3: P1, a b c 7.193 7.590 7.622, angles 60.3 79.8 69.5, from DFT, at this ordering's positions with shared sites taken as one
substrate  face        film plane  cells, film:substrate  area (Å²)  film's strains (%)
Cu         (1 1 1)     (1 0 0)                       1:9       49.4  -0.45 -1.23
BaF2       (1 1 1)     (1 0 0)                       1:3       49.4  -0.47 -1.26
CaF2       (1 1 1)     (1 0 0)                       1:4       50.7  +0.88 +0.09
Au         (1 1 1)     (1 0 0)                       1:7       51.0  +1.17 +0.37
Si         (1 1 1)     (1 0 0)                       1:4       51.2  +1.29 +0.49
GaP        (1 1 1)     (1 0 0)                       1:4       51.2  +1.38 +0.58
substrates that match: 7 of 29, the first 6 shown
```

```
S8: P1, a b c 5.660 8.171 8.987, angles 70.8 82.2 81.2, from DFT
substrate  face        film plane  cells, film:substrate  area (Å²)  film's strains (%)
MgAl2O4    (1 1 1)     (0 1 1)                       1:2       56.3  +0.76 -0.86
KTaO3      (1 1 1)     (0 1 1)                       1:2       54.9  -0.50 -2.10
Au         (1 1 1)     (0 1 1)                       1:8       58.3  +2.53 +0.88
ZnO        (0 0 0 1)   (0 1 1)                       1:6       54.2  -1.12 -2.71
Al2O3      (1 1 -2 0)  (1 0 0)                       1:2       71.1  +2.75 -0.24
NaCl       (0 0 1)     (0 1 -1)                      1:5       77.0  +1.26 -2.42
substrates that match: 17 of 29, the first 6 shown
```

```
S7: P1, a b c 5.559 8.087 9.215, angles 72.1 82.3 82.3, from DFT
substrate  face        film plane  cells, film:substrate  area (Å²)  film's strains (%)
Al2O3      (1 1 -2 0)  (1 0 0)                       1:2       71.1  +1.91 -1.64
LiF        (0 0 1)     (1 0 1)                      1:10       79.1  +0.61 -1.68
NaCl       (0 0 1)     (0 1 -1)                      1:5       77.0  +1.89 -1.51
SrTiO3     (0 0 1)     (0 1 -1)                      1:5       75.9  +1.16 -2.22
Cu         (1 1 1)     (0 1 0)                      2:18       98.8  -0.99 -1.69
ZnO        (0 0 0 1)   (0 1 0)                      2:11       99.4  +0.87 -2.91
substrates that match: 9 of 29, the first 6 shown
```

```
S9: P1, a b c 5.841 8.132 8.904, angles 69.8 80.2 79.8, from DFT
substrate  face        film plane  cells, film:substrate  area (Å²)  film's strains (%)
MgAl2O4    (1 1 1)     (0 1 1)                       1:2       56.3  +1.12 -2.42
Au         (1 1 1)     (0 1 1)                       1:8       58.3  +2.90 -0.70
MgO        (0 0 1)     (0 1 0)                      2:12      105.2  +1.66 +0.94
Cu         (1 1 1)     (0 0 1)                      2:17       93.3  +1.74 -1.87
BaF2       (1 1 1)     (0 1 0)                       2:6       98.8  -0.82 -2.82
TiO2       (1 1 0)     (0 1 1)                       2:6      114.8  +1.15 -0.61
substrates that match: 10 of 29, the first 6 shown
```

```
S6: P1, a b c 6.764 7.361 7.561, angles 61.0 83.5 75.8, from DFT
substrate  face        film plane  cells, film:substrate  area (Å²)  film's strains (%)
BaF2       (1 1 1)     (1 0 0)                       1:3       49.4  +2.59 -1.06
Cu         (1 1 1)     (1 0 0)                       1:9       49.4  +2.62 -1.04
TiO2       (1 1 0)     (0 0 1)                       2:5       95.6  +1.14 -2.05
GaAs       (1 1 1)     (0 0 1)                       2:7       96.7  +2.44 -2.18
Ge         (1 1 1)     (0 0 1)                       2:7       96.9  +2.53 -2.10
MgO        (0 0 1)     (0 0 1)                      2:11       96.4  +2.55 -2.63
substrates that match: 6 of 29
```

```
S4: P1, a b c 6.817 7.340 7.549, angles 61.0 84.8 75.7, from DFT
substrate  face        film plane  cells, film:substrate  area (Å²)  film's strains (%)
BaF2       (1 1 1)     (1 0 0)                       1:3       49.4  +2.89 -0.96
Cu         (1 1 1)     (1 0 0)                       1:9       49.4  +2.91 -0.93
Ge         (1 1 1)     (0 0 1)                       2:7       96.9  +1.77 -1.80
GaAs       (1 1 1)     (0 0 1)                       2:7       96.7  +1.69 -1.88
Al2O3      (1 1 -2 0)  (0 1 0)                       2:3      106.6  +2.67 +1.33
TiO2       (1 1 0)     (0 0 1)                       2:5       95.6  +1.38 -2.71
substrates that match: 6 of 29
```

Those substrates' conventional cells, in Å, as relaxed in r²SCAN+rVV10:
```
InP      F-43m     5.887 5.887 5.887
Cu       Fm-3m     3.561 3.561 3.561
LiF      Fm-3m     3.977 3.977 3.977
Al2O3    R-3c      4.750 4.750 12.962
BaF2     Fm-3m     6.166 6.166 6.166
CaF2     Fm-3m     5.413 5.413 5.413
Au       Fm-3m     4.103 4.103 4.103
Si       Fd-3m     5.434 5.434 5.434
GaP      F-43m     5.439 5.439 5.439
MgAl2O4  Fd-3m     8.064 8.064 8.064
KTaO3    Pm-3m     3.982 3.982 3.982
ZnO      P6_3mc    3.231 3.231 5.201
NaCl     Fm-3m     5.551 5.551 5.551
SrTiO3   Pm-3m     3.897 3.897 3.897
MgO      Fm-3m     4.187 4.187 4.187
TiO2     P4_2/mnm  4.583 4.583 2.951
GaAs     F-43m     5.649 5.649 5.649
Ge       Fd-3m     5.654 5.654 5.654
```
